# Inelastic neutron scattering: SrLi2ThO4, polymorph F1

The nominal charges in SrLi2ThO4 are Sr +2, Li +1, Th +4 and O -2.

The potential here is PET-OMat (pet-omat-s v1.0.0), an open one that learned PBE and covers these elements. It has no spin–orbit coupling, and no bar covers that. Th is given a mass of 232.04, and the heat and damage of radioactive decay are left out.

A neutron that creates a phonon loses that phonon's energy, so the scattering at each momentum transfer Q maps the spectrum. For one mode of angular frequency ω and eigenvector e, the strength is |Σ b·exp(−Q·U·Q/2)·(Q·e)/√m|²·(n + 1)·ħ/(2ω). Σ runs over the primitive cell's N atoms, b is the natural element's coherent scattering length in pymatgen's table, U the atom's mean square displacement, m its mass and n the mode's occupation. The dynamical matrix is taken at Q with the atoms' positions in its phases, so e already holds the phase factor through which the atoms interfere. S(Q, E) is the sum of the strengths in an energy bin, averaged over the directions of Q, and divided by N and by the bin's width. Modes under 0.1 THz are left out.

Polymorph F1's values are those of ordering F1-1 (P-1, 16 atoms) alone. It stands for 100% of the weight at 300 K, which is its own and that of any other orderings that weren't calculated and are assigned to it. It is periodic, so disorder among the sites isn't included.

## Polymorph F1

The phonons are PET-OMat's, from a supercell of 352 atoms. In each of 40 shells of Q, 0.25 1/Å thick, 100 vectors were drawn at random. The table gives S(Q, E) in thousandths of fm² per meV and atom, averaged over ranges of Q in 1/Å. Empty rows are skipped. Below the optical modes the scattering comes from few of the vectors, and is the least sure. Warming fills the low modes, but its thermal factor also weakens every one-phonon line, so the warm spectrum can lie under the cold one at high energies.

| Energy (meV) | 20 K, Q 0 to 2 | 20 K, Q 2 to 4 | 20 K, Q 4 to 6 | 20 K, Q 6 to 8 | 20 K, Q 8 to 10 | 300 K, Q 2 to 10 |
| --- | --- | --- | --- | --- | --- | --- |
| 0.0 to 2.0 | 0.8 | 2.5 | 13.9 | 26.5 | 24.6 | 144.4 |
| 2.0 to 4.0 | 0.4 | 5.8 | 16.2 | 32.0 | 62.8 | 173.6 |
| 4.0 to 6.1 | 0.6 | 8.7 | 19.2 | 38.8 | 53.3 | 124.8 |
| 6.1 to 8.1 | 1.0 | 12.0 | 28.7 | 49.2 | 92.1 | 147.2 |
| 8.1 to 10.1 | 1.4 | 16.3 | 37.3 | 68.2 | 108.2 | 148.0 |
| 10.1 to 12.1 | 1.9 | 20.0 | 52.7 | 86.4 | 139.3 | 164.0 |
| 12.1 to 14.1 | 1.9 | 16.9 | 42.9 | 75.4 | 130.3 | 126.1 |
| 14.1 to 16.2 | 1.7 | 14.3 | 34.3 | 62.5 | 93.6 | 87.5 |
| 16.2 to 18.2 | 1.5 | 11.3 | 27.4 | 51.7 | 84.0 | 68.1 |
| 18.2 to 20.2 | 1.9 | 12.1 | 30.2 | 55.9 | 86.1 | 66.6 |
| 20.2 to 22.2 | 1.2 | 7.4 | 18.8 | 37.3 | 53.7 | 40.3 |
| 22.2 to 24.2 | 0.1 | 0.4 | 1.7 | 2.2 | 4.6 | 2.9 |
| 24.2 to 26.3 | 0.3 | 5.1 | 16.3 | 22.1 | 34.1 | 24.1 |
| 26.3 to 28.3 | 0.7 | 12.7 | 33.1 | 50.4 | 80.3 | 53.1 |
| 28.3 to 30.3 | 1.0 | 17.2 | 49.5 | 86.2 | 133.6 | 82.6 |
| 30.3 to 32.3 | 1.3 | 18.1 | 52.6 | 88.7 | 129.4 | 80.7 |
| 32.3 to 34.3 | 1.9 | 22.0 | 63.8 | 117.4 | 165.6 | 100.0 |
| 34.3 to 36.3 | 2.3 | 20.7 | 58.2 | 105.3 | 144.6 | 86.8 |
| 36.3 to 38.4 | 2.2 | 17.8 | 44.3 | 79.4 | 116.4 | 66.1 |
| 38.4 to 40.4 | 2.7 | 23.3 | 57.9 | 106.1 | 152.2 | 85.1 |
| 40.4 to 42.4 | 2.2 | 15.3 | 39.5 | 65.8 | 101.2 | 54.6 |
| 42.4 to 44.4 | 2.4 | 15.9 | 36.3 | 71.3 | 91.8 | 52.1 |
| 44.4 to 46.4 | 2.2 | 11.9 | 30.4 | 53.9 | 81.5 | 42.1 |
| 46.4 to 48.5 | 1.9 | 11.4 | 27.1 | 52.5 | 74.9 | 38.7 |
| 48.5 to 50.5 | 2.5 | 11.9 | 31.2 | 54.1 | 81.1 | 41.0 |
| 50.5 to 52.5 | 2.2 | 10.2 | 25.4 | 45.9 | 64.4 | 33.2 |
| 52.5 to 54.5 | 1.4 | 6.5 | 17.9 | 30.7 | 44.7 | 22.4 |
| 54.5 to 56.5 | 1.0 | 4.7 | 12.2 | 21.6 | 33.7 | 15.9 |
| 56.5 to 58.6 | 1.0 | 5.0 | 10.8 | 20.5 | 34.1 | 15.4 |
| 58.6 to 60.6 | 0.7 | 4.2 | 9.1 | 17.2 | 24.7 | 12.1 |
| 60.6 to 62.6 | 0.7 | 4.1 | 10.2 | 16.9 | 25.7 | 12.4 |
| 62.6 to 64.6 | 0.7 | 2.8 | 6.5 | 13.5 | 18.1 | 8.8 |
| 64.6 to 66.6 | 0.7 | 3.1 | 8.3 | 15.0 | 21.3 | 10.2 |
| 66.6 to 68.7 | 0.5 | 2.2 | 5.7 | 9.1 | 12.9 | 6.4 |
| 68.7 to 70.7 | 0.5 | 1.6 | 4.5 | 9.2 | 14.3 | 6.2 |
| 70.7 to 72.7 | 0.8 | 2.9 | 7.1 | 11.5 | 18.2 | 8.3 |
| 72.7 to 74.7 | 0.7 | 2.7 | 6.1 | 12.3 | 15.4 | 7.7 |
| 74.7 to 76.7 | 0.2 | 0.9 | 1.8 | 3.1 | 4.7 | 2.2 |
| 76.7 to 78.8 | 0.0 | 0.1 | 0.1 | 0.4 | 1.2 | 0.4 |

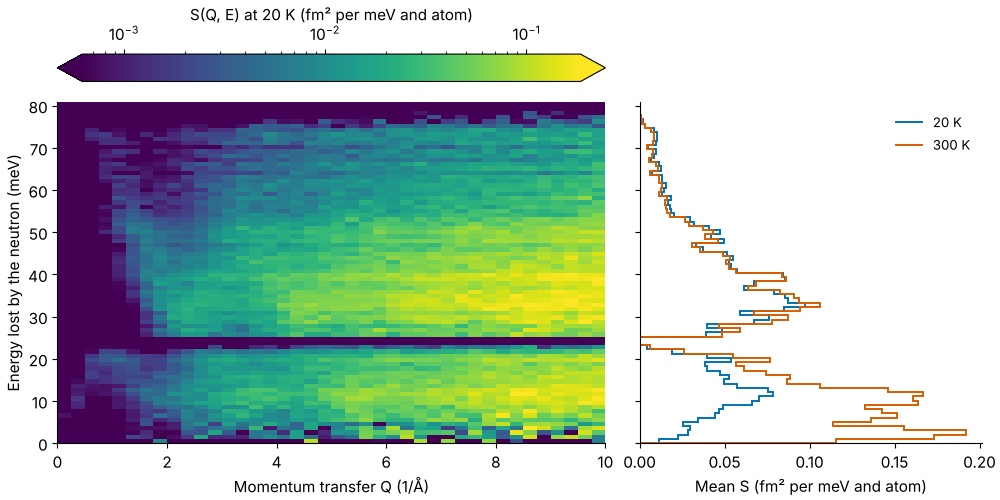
The coherent one-phonon scattering by a powder of F1 at 20 K (left, on a logarithmic scale), and its mean over Q from 2 to 10 1/Å at two temperatures (right). The speckle comes from sampling 100 vectors in each shell of Q.

These are the peaks of the mean spectrum at 20 K. A peak is a bin, 1.01 meV wide, that stands over three combined standard errors above the dip between it and any higher one. The search starts after the first bin that lies wholly above 0.1 THz, and at most the ten highest are listed.

| Energy (meV) | THz | S (fm² per meV and atom) | Standard error of S over ten batches of directions |
| --- | --- | --- | --- |
| 11.6 | 2.81 | 0.0787 | ±0.0024 |
| 19.7 | 4.76 | 0.0540 | ±0.0023 |
| 29.8 | 7.20 | 0.0761 | ±0.0022 |
| 32.8 | 7.93 | 0.0972 | ±0.0034 |
| 38.9 | 9.40 | 0.0855 | ±0.0025 |
| 48.0 | 11.60 | 0.0498 | ±0.0013 |
| 61.1 | 14.77 | 0.0153 | ±0.0004 |
| 65.1 | 15.75 | 0.0125 | ±0.0005 |
| 69.2 | 16.72 | 0.0096 | ±0.0004 |
| 72.2 | 17.46 | 0.0102 | ±0.0004 |

## Limits

As a test, six supercells were drawn from the harmonic phonons' own distribution of displacements, with zero-point motion. This is the rms force that the harmonic constants miss in them, as a share of the whole, at the first of 100, 300 and 600 K where it passes 40%. A large share need not shift an element's mean frequency much.

| T (K) | All atoms of F1 | Li | O | Sr | Th |
| --- | --- | --- | --- | --- | --- |
| 600 | 36% | 45% | 35% | 34% | 31% |

The bars cover the sampling alone. Incoherent scattering, absorption, scattering by several phonons and the modes' widths are left out, as is which Q and E an instrument can reach. As relaxed in the potential, F1 has only the symmetry P1 within the tolerance used, so tensors' entries that DFT's P-1 forbids, and small differences between its equal sites, shouldn't be trusted. This potential isn't exactly invariant under rotation, so that need not be a real distortion. With the force constants interpolated between the supercell's own wave vectors, F1 has imaginary modes down to 0.61i THz, which are left out of any sum that meets them. They may be artefacts of that interpolation. False softness tends to overstate the atoms' thermal motion, and makes other values that hang on the lowest modes less sure. For Li in F1 45% of the rms force isn't harmonic at 600 K, so that element's motion is rough from there. No separate long-range electric term is added to the phonons, so the splitting of longitudinal from transverse optical modes is missing at Γ and rough near it.
